# Raman spectra of a single crystal: TlAgAs3AuO9, polymorph S32

The nominal charges in TlAgAs3AuO9 are Tl +1, Ag +1, As +5, Au +1 and O -2.

The modes are from r²SCAN+rVV10, and the response to a field from r²SCAN, in our DFT code.

A single crystal shows a mode's Raman tensor entry by entry. With the laser polarised along i and the analyser along j, a line's area goes as the square of the entry ij, summed over a degenerate mode's partners, times (ν₀ − ν)⁴ (n + 1)/ν, as in a powder. So turning the crystal sorts the lines by symmetry. The tensors are those calculated for the Raman spectrum, in the Cartesian axes of the relaxed cell, and are printed in its log.

The largest area is that of the mode at 48 cm⁻¹ (Bg) in the geometry xy, where the squared entry is 2.5958 Å⁴/amu. With that as 100, at 532 nm and 300 K, the areas are:

| cm⁻¹ | Symmetry | xx | yy | zz | yz | xz | xy |
| --- | --- | --- | --- | --- | --- | --- | --- |
| 43.5 | Ag | 0.2 | 31.7 | 1.6 | 0.0 | 0.0 | 0.0 |
| 47.7 | Bg | 0.0 | 0.0 | 0.0 | 0.1 | 0.0 | 100.0 |
| 54.7 | Bg | 0.0 | 0.0 | 0.0 | 0.3 | 0.0 | 5.0 |
| 62.7 | Ag | 1.7 | 3.9 | 1.7 | 0.0 | 0.1 | 0.0 |
| 79.8 | Ag | 4.9 | 8.7 | 1.5 | 0.0 | 0.0 | 0.0 |
| 82.3 | Bg | 0.0 | 0.0 | 0.0 | 0.4 | 0.0 | 2.7 |
| 97.8 | Bg | 0.0 | 0.0 | 0.0 | 0.5 | 0.0 | 0.0 |
| 100.5 | Ag | 1.9 | 0.3 | 4.3 | 0.0 | 0.0 | 0.0 |
| 107.3 | Ag | 10.0 | 7.6 | 1.3 | 0.0 | 0.0 | 0.0 |
| 161.7 | Bg | 0.0 | 0.0 | 0.0 | 0.0 | 0.0 | 0.0 |
| 200.7 | Bg | 0.0 | 0.0 | 0.0 | 0.0 | 0.0 | 0.1 |
| 218.6 | Bg | 0.0 | 0.0 | 0.0 | 0.0 | 0.0 | 0.5 |
| 235.6 | Ag | 1.1 | 0.0 | 5.3 | 0.0 | 0.3 | 0.0 |
| 239.2 | Bg | 0.0 | 0.0 | 0.0 | 0.0 | 0.0 | 0.3 |
| 242.5 | Ag | 0.4 | 0.4 | 0.2 | 0.0 | 0.3 | 0.0 |
| 267.9 | Ag | 0.3 | 0.0 | 0.4 | 0.0 | 0.1 | 0.0 |
| 272.7 | Bg | 0.0 | 0.0 | 0.0 | 0.2 | 0.0 | 0.0 |
| 279.7 | Ag | 0.0 | 0.1 | 0.2 | 0.0 | 0.4 | 0.0 |
| 303.4 | Ag | 0.3 | 0.0 | 0.0 | 0.0 | 0.2 | 0.0 |
| 314.9 | Bg | 0.0 | 0.0 | 0.0 | 0.1 | 0.0 | 0.1 |
| 342.0 | Ag | 4.0 | 4.2 | 0.3 | 0.0 | 0.0 | 0.0 |
| 353.6 | Ag | 2.9 | 4.9 | 2.5 | 0.0 | 0.0 | 0.0 |
| 367.9 | Bg | 0.0 | 0.0 | 0.0 | 0.2 | 0.0 | 0.3 |
| 389.9 | Ag | 0.7 | 0.2 | 0.6 | 0.0 | 0.0 | 0.0 |
| 399.3 | Ag | 0.8 | 0.0 | 0.3 | 0.0 | 1.6 | 0.0 |
| 400.5 | Bg | 0.0 | 0.0 | 0.0 | 2.3 | 0.0 | 0.0 |
| 488.8 | Bg | 0.0 | 0.0 | 0.0 | 0.0 | 0.0 | 0.0 |
| 494.1 | Ag | 0.5 | 0.7 | 1.0 | 0.0 | 0.0 | 0.0 |
| 511.1 | Ag | 1.0 | 0.1 | 2.1 | 0.0 | 0.4 | 0.0 |
| 511.8 | Bg | 0.0 | 0.0 | 0.0 | 0.7 | 0.0 | 0.1 |
| 558.4 | Bg | 0.0 | 0.0 | 0.0 | 0.6 | 0.0 | 0.2 |
| 570.4 | Ag | 0.2 | 0.0 | 6.1 | 0.0 | 0.0 | 0.0 |
| 579.2 | Bg | 0.0 | 0.0 | 0.0 | 0.1 | 0.0 | 0.2 |
| 593.1 | Ag | 0.2 | 1.6 | 9.4 | 0.0 | 0.0 | 0.0 |
| 624.6 | Bg | 0.0 | 0.0 | 0.0 | 0.1 | 0.0 | 0.0 |
| 630.7 | Ag | 0.0 | 0.8 | 3.6 | 0.0 | 0.0 | 0.0 |
| 647.2 | Bg | 0.0 | 0.0 | 0.0 | 0.2 | 0.0 | 0.3 |
| 687.8 | Ag | 0.7 | 0.2 | 0.6 | 0.0 | 0.1 | 0.0 |
| 705.9 | Bg | 0.0 | 0.0 | 0.0 | 0.2 | 0.0 | 0.0 |
| 723.2 | Ag | 1.3 | 0.9 | 2.0 | 0.0 | 0.4 | 0.0 |
| 736.6 | Bg | 0.0 | 0.0 | 0.0 | 1.1 | 0.0 | 0.4 |
| 737.7 | Ag | 3.3 | 5.4 | 9.9 | 0.0 | 1.0 | 0.0 |
| 744.2 | Ag | 2.7 | 4.9 | 6.3 | 0.0 | 0.0 | 0.0 |
| 747.4 | Bg | 0.0 | 0.0 | 0.0 | 2.4 | 0.0 | 0.4 |
| 755.2 | Ag | 5.4 | 2.2 | 3.0 | 0.0 | 0.3 | 0.0 |

The Raman tensors are static ones, which hold for a laser well below the crystal's electronic transitions. On its k-mesh, r²SCAN+rVV10 gives a gap of 1.68 eV and a smallest direct gap of 2.45 eV. The r²SCAN run for the field gives a gap of 1.69 eV on its own mesh. HSE06 gives 2.52 eV, on the mesh of its run in a field. The laser's 2.33 eV lies within the range of these gaps, so the light may be absorbed, and the scattering may be resonant or nearly so.

These gaps are only a guide to where absorption starts, since semilocal functionals tend to make gaps too small, a k-mesh can miss the band edges, and excitons are left out. The modes' frequencies and symmetries don't depend on the laser, but the strengths are those of scattering far from resonance, and a spectrum measured with this laser may have different ones.

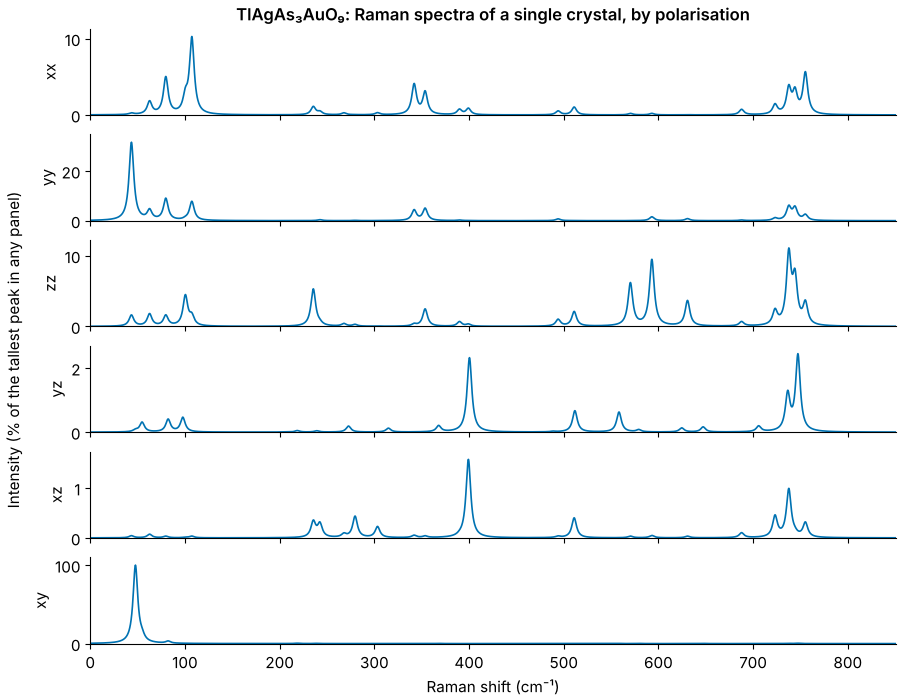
The Raman spectra of a single crystal of polymorph S32 of TlAgAs3AuO9 at 532 nm and 300 K, with resonance left out. Each panel's two letters are the Cartesian axes along which the incoming and the scattered light are polarised, and each has its own scale. Lines are drawn 6 cm⁻¹ wide.
